# Local structure and the atoms' vibrations: Lu9Nb2Tl, polymorph F1

Lu9Nb2Tl is treated as an alloy, with no charges.

The phonons here are calculated in the learned interatomic potential that was used for the structure search.

Total scattering and X-ray absorption fine structure see distances between atoms, blurred by vibration. Neighbours tend to move together, so the blur is less than their separate motions would give. For two atoms joined by the unit vector d, the mean square relative displacement is σ² = d·U₁·d + d·U₂·d − 2⟨(d·u₁)(d·u₂)⟩, where U is an atom's own mean square displacement and the last term is summed over all the phonons with their phases.

Polymorph F1's values are those of ordering F1-1 (P4/nmm, 48 atoms) alone. It stands for 100% of the weight at 300 K, which is its own and that of any other orderings that weren't calculated and are assigned to it. It is periodic, so disorder among the sites isn't included.

## Polymorph F1

The phonons are the learned potential's, from a supercell of 3600 atoms and a mesh of 22×22×2 wave vectors. Distances are those of its static structure, with no thermal expansion.

### Near contacts

Each row is a set of contacts that symmetry makes equal, in the first shell of its two elements. Two elements are listed if their shortest distance is within 1.25 times the larger of their nearest-neighbour distances. A shell ends at the widest gap in their distances that begins within 1.35 times the shortest. σ² is in Å². The last column is the share of the two atoms' separate motion at 300 K that their moving together removes.

| Pair | Length (Å) | In the primitive cell | σ² at 20 K | σ² at 100 K | σ² at 200 K | σ² at 300 K | σ² at 450 K | σ² at 600 K | Correlation |
| --- | --- | --- | --- | --- | --- | --- | --- | --- | --- |
| Nb–Nb | 2.763 | 4 | 0.0022 | 0.0028 | 0.0045 | 0.0065 | 0.0094 | 0.0125 | 47% |
| Nb–Nb | 2.831 | 8 | 0.0027 | 0.0040 | 0.0067 | 0.0097 | 0.0144 | 0.0191 | 40% |
| Nb–Nb | 2.913 | 8 | 0.0023 | 0.0031 | 0.0050 | 0.0072 | 0.0106 | 0.0140 | 43% |
| Nb–Nb | 2.913 | 4 | 0.0024 | 0.0031 | 0.0051 | 0.0073 | 0.0107 | 0.0142 | 44% |
| Nb–Nb | 3.034 | 2 | 0.0024 | 0.0034 | 0.0056 | 0.0081 | 0.0118 | 0.0157 | 44% |
| Nb–Nb | 3.189 | 2 | 0.0024 | 0.0032 | 0.0052 | 0.0075 | 0.0110 | 0.0145 | 45% |
| Nb–Nb | 3.448 | 4 | 0.0042 | 0.0083 | 0.0153 | 0.0226 | 0.0336 | 0.0447 | −1% |
| Nb–Nb | 3.448 | 4 | 0.0024 | 0.0033 | 0.0055 | 0.0078 | 0.0115 | 0.0152 | 31% |
| Nb–Nb | 3.448 | 4 | 0.0027 | 0.0037 | 0.0063 | 0.0090 | 0.0133 | 0.0176 | 30% |
| Nb–Nb | 3.448 | 4 | 0.0027 | 0.0038 | 0.0063 | 0.0091 | 0.0135 | 0.0179 | 20% |
| Lu–Nb | 3.123 | 8 | 0.0023 | 0.0036 | 0.0063 | 0.0092 | 0.0136 | 0.0181 | 48% |
| Lu–Nb | 3.125 | 8 | 0.0021 | 0.0031 | 0.0053 | 0.0077 | 0.0114 | 0.0151 | 43% |
| Lu–Nb | 3.254 | 2 | 0.0022 | 0.0035 | 0.0060 | 0.0087 | 0.0129 | 0.0171 | 42% |
| Lu–Nb | 3.391 | 2 | 0.0024 | 0.0040 | 0.0072 | 0.0105 | 0.0155 | 0.0206 | 33% |
| Lu–Lu | 3.444 | 8 | 0.0022 | 0.0041 | 0.0075 | 0.0111 | 0.0165 | 0.0219 | 36% |
| Lu–Lu | 3.445 | 8 | 0.0022 | 0.0041 | 0.0075 | 0.0111 | 0.0165 | 0.0220 | 37% |
| Lu–Lu | 3.448 | 4 | 0.0021 | 0.0039 | 0.0072 | 0.0106 | 0.0157 | 0.0209 | 36% |
| Lu–Lu | 3.448 | 4 | 0.0022 | 0.0042 | 0.0077 | 0.0113 | 0.0169 | 0.0224 | 38% |
| Lu–Lu | 3.448 | 4 | 0.0020 | 0.0036 | 0.0065 | 0.0095 | 0.0142 | 0.0188 | 35% |
| Lu–Lu | 3.448 | 4 | 0.0022 | 0.0040 | 0.0074 | 0.0109 | 0.0162 | 0.0215 | 36% |
| Lu–Lu | 3.448 | 4 | 0.0022 | 0.0042 | 0.0077 | 0.0113 | 0.0169 | 0.0224 | 38% |
| Lu–Lu | 3.448 | 4 | 0.0022 | 0.0042 | 0.0077 | 0.0113 | 0.0169 | 0.0224 | 38% |
| Lu–Lu | 3.448 | 4 | 0.0022 | 0.0042 | 0.0077 | 0.0113 | 0.0169 | 0.0224 | 38% |
| Lu–Lu | 3.448 | 4 | 0.0022 | 0.0042 | 0.0077 | 0.0113 | 0.0169 | 0.0224 | 38% |
| Lu–Lu | 3.448 | 4 | 0.0022 | 0.0042 | 0.0077 | 0.0113 | 0.0169 | 0.0224 | 38% |
| Lu–Lu | 3.448 | 4 | 0.0022 | 0.0042 | 0.0077 | 0.0113 | 0.0169 | 0.0224 | 38% |
| Lu–Lu | 3.448 | 4 | 0.0022 | 0.0041 | 0.0076 | 0.0112 | 0.0167 | 0.0223 | 37% |
| Lu–Lu | 3.448 | 4 | 0.0022 | 0.0042 | 0.0077 | 0.0113 | 0.0169 | 0.0224 | 38% |
| Lu–Lu | 3.448 | 4 | 0.0022 | 0.0042 | 0.0077 | 0.0113 | 0.0169 | 0.0224 | 38% |
| Lu–Lu | 3.448 | 4 | 0.0022 | 0.0041 | 0.0076 | 0.0112 | 0.0167 | 0.0222 | 37% |
| Lu–Lu | 3.448 | 4 | 0.0019 | 0.0034 | 0.0062 | 0.0091 | 0.0135 | 0.0180 | 34% |
| Lu–Lu | 3.448 | 4 | 0.0022 | 0.0040 | 0.0074 | 0.0109 | 0.0162 | 0.0215 | 35% |
| Lu–Lu | 3.448 | 4 | 0.0022 | 0.0042 | 0.0077 | 0.0113 | 0.0169 | 0.0224 | 37% |
| Lu–Lu | 3.448 | 4 | 0.0021 | 0.0039 | 0.0071 | 0.0105 | 0.0156 | 0.0208 | 35% |
| Lu–Lu | 3.449 | 8 | 0.0022 | 0.0042 | 0.0077 | 0.0113 | 0.0169 | 0.0225 | 38% |
| Lu–Lu | 3.449 | 8 | 0.0022 | 0.0042 | 0.0077 | 0.0113 | 0.0169 | 0.0224 | 38% |
| Lu–Lu | 3.449 | 8 | 0.0022 | 0.0042 | 0.0077 | 0.0113 | 0.0169 | 0.0225 | 38% |
| Lu–Lu | 3.449 | 8 | 0.0022 | 0.0042 | 0.0077 | 0.0113 | 0.0169 | 0.0225 | 38% |
| Lu–Lu | 3.449 | 8 | 0.0022 | 0.0042 | 0.0077 | 0.0113 | 0.0169 | 0.0225 | 38% |
| Lu–Lu | 3.449 | 8 | 0.0022 | 0.0042 | 0.0077 | 0.0114 | 0.0169 | 0.0225 | 38% |
| Lu–Lu | 3.449 | 8 | 0.0022 | 0.0042 | 0.0077 | 0.0114 | 0.0169 | 0.0225 | 38% |
| Lu–Lu | 3.449 | 8 | 0.0022 | 0.0042 | 0.0077 | 0.0113 | 0.0169 | 0.0225 | 38% |
| Lu–Lu | 3.449 | 8 | 0.0022 | 0.0042 | 0.0077 | 0.0113 | 0.0169 | 0.0224 | 38% |
| Lu–Lu | 3.452 | 8 | 0.0022 | 0.0042 | 0.0077 | 0.0114 | 0.0170 | 0.0226 | 37% |
| Lu–Lu | 3.453 | 8 | 0.0022 | 0.0042 | 0.0077 | 0.0114 | 0.0170 | 0.0226 | 37% |
| Lu–Lu | 3.454 | 8 | 0.0022 | 0.0041 | 0.0075 | 0.0110 | 0.0164 | 0.0218 | 37% |
| Lu–Lu | 3.454 | 8 | 0.0022 | 0.0041 | 0.0075 | 0.0110 | 0.0164 | 0.0218 | 37% |
| Lu–Lu | 4.146 | 2 | 0.0025 | 0.0055 | 0.0103 | 0.0152 | 0.0227 | 0.0303 | 13% |
| Lu–Lu | 4.152 | 2 | 0.0026 | 0.0058 | 0.0109 | 0.0162 | 0.0242 | 0.0322 | 14% |
| Lu–Tl | 3.198 | 8 | 0.0019 | 0.0036 | 0.0066 | 0.0097 | 0.0144 | 0.0191 | 43% |
| Lu–Tl | 3.200 | 8 | 0.0020 | 0.0037 | 0.0067 | 0.0099 | 0.0147 | 0.0195 | 46% |
| Lu–Tl | 3.203 | 8 | 0.0021 | 0.0039 | 0.0071 | 0.0105 | 0.0156 | 0.0208 | 44% |
| Lu–Tl | 3.205 | 8 | 0.0021 | 0.0039 | 0.0072 | 0.0107 | 0.0159 | 0.0211 | 45% |
| Tl–Tl | 3.448 | 4 | 0.0025 | 0.0060 | 0.0115 | 0.0170 | 0.0254 | 0.0339 | 18% |
| Tl–Tl | 3.448 | 4 | 0.0025 | 0.0058 | 0.0111 | 0.0164 | 0.0245 | 0.0326 | 18% |

Where a shell is narrow, a measurement sees its thermal σ² and the static variance of its lengths added together. By kind, and split at any gap of over 0.2 Å, these are:

| Pair | Contacts in the primitive cell | Mean length (Å) | Static variance (Å²) | Thermal σ² at 20 K (Å²) | At 300 K | Range of lengths (Å) | Range of σ² at 300 K |
| --- | --- | --- | --- | --- | --- | --- | --- |
| Nb–Nb from 2.76 Å | 28 | 2.897 | 0.0114 | 0.0024 | 0.0079 | 2.763 to 3.189 | 0.0065 to 0.0097 |
| Nb–Nb from 3.45 Å | 16 | 3.448 | 0.0000 | 0.0030 | 0.0121 | 3.448 to 3.448 | 0.0078 to 0.0226 |
| Lu–Nb | 20 | 3.164 | 0.0072 | 0.0022 | 0.0087 | 3.123 to 3.391 | 0.0077 to 0.0105 |
| Lu–Lu from 3.44 Å | 192 | 3.449 | 0.0000 | 0.0022 | 0.0112 | 3.444 to 3.454 | 0.0091 to 0.0114 |
| Lu–Lu from 4.15 Å | 4 | 4.149 | 0.0000 | 0.0025 | 0.0157 | 4.146 to 4.152 | 0.0152 to 0.0162 |
| Lu–Tl | 32 | 3.201 | 0.0000 | 0.0020 | 0.0102 | 3.198 to 3.205 | 0.0097 to 0.0107 |
| Tl–Tl | 8 | 3.448 | 0.0000 | 0.0025 | 0.0167 | 3.448 to 3.448 | 0.0164 to 0.0170 |

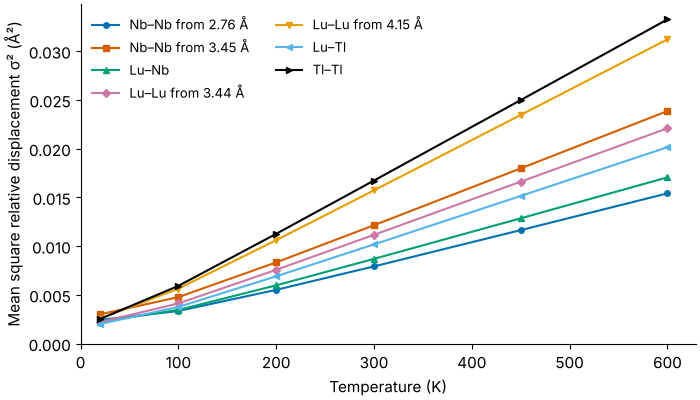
The mean σ² of each kind of near contact in F1. A stiff bond has a small value that rises slowly.

### Pair distribution

Every pair within 13.5 Å adds a Gaussian of variance σ² at its distance. With ρᵢⱼ(r) the pairs of two elements per Å and per atom, each counted from both of its atoms, ρ the atoms per Å³ and w an element's weight, G(r) = Σ wᵢ·wⱼ·ρᵢⱼ(r)/(⟨w⟩²·r) − 4πr·ρ. Here ρ = 1/26.397. For X-rays w is taken as the atomic number, and for neutrons it is the natural element's scattering length in pymatgen's table. At 300 K, in 1/Å²:

| r (Å) | X-rays | neutrons |
| --- | --- | --- |
| 1.20 | −0.57 | −0.57 |
| 1.30 | −0.62 | −0.62 |
| 1.40 | −0.67 | −0.67 |
| 1.50 | −0.71 | −0.71 |
| 1.60 | −0.76 | −0.76 |
| 1.70 | −0.81 | −0.81 |
| 1.80 | −0.86 | −0.86 |
| 1.90 | −0.90 | −0.90 |
| 2.00 | −0.95 | −0.95 |
| 2.10 | −1.00 | −1.00 |
| 2.20 | −1.05 | −1.05 |
| 2.30 | −1.09 | −1.09 |
| 2.40 | −1.14 | −1.14 |
| 2.50 | −1.19 | −1.19 |
| 2.60 | −1.21 | −1.17 |
| 2.70 | −1.11 | −0.85 |
| 2.80 | −0.93 | −0.33 |
| 2.90 | −0.84 | −0.12 |
| 3.00 | −0.60 | −0.12 |
| 3.10 | 0.61 | 0.92 |
| 3.20 | 1.90 | 1.97 |
| 3.30 | 4.08 | 3.70 |
| 3.40 | 8.44 | 7.57 |
| 3.50 | 7.70 | 6.86 |
| 3.60 | 2.00 | 1.65 |
| 3.70 | −1.13 | −1.18 |
| 3.80 | −1.73 | −1.72 |
| 3.90 | −1.77 | −1.74 |
| 4.00 | −1.74 | −1.69 |
| 4.10 | −1.74 | −1.71 |
| 4.20 | −1.82 | −1.82 |
| 4.30 | −1.93 | −1.93 |
| 4.40 | −1.94 | −1.92 |
| 4.50 | −1.86 | −1.74 |
| 4.60 | −1.53 | −1.28 |
| 4.70 | −0.46 | −0.19 |
| 4.80 | 1.14 | 1.26 |
| 4.90 | 1.44 | 1.40 |
| 5.00 | −0.16 | −0.25 |
| 5.10 | −1.61 | −1.55 |
| 5.20 | −1.92 | −1.67 |
| 5.30 | −1.72 | −1.43 |
| 5.40 | −1.67 | −1.44 |
| 5.50 | −1.62 | −1.26 |
| 5.60 | −0.94 | −0.19 |
| 5.70 | 0.81 | 1.65 |
| 5.80 | 4.05 | 4.33 |
| 5.90 | 7.63 | 7.01 |
| 6.00 | 7.37 | 6.34 |
| 6.10 | 2.70 | 2.09 |
| 6.20 | −1.13 | −1.21 |
| 6.30 | −2.19 | −2.08 |
| 6.40 | −2.24 | −2.14 |
| 6.50 | −2.28 | −2.20 |
| 6.60 | −2.17 | −2.12 |
| 6.70 | −1.43 | −1.52 |
| 6.80 | 0.33 | 0.04 |
| 6.90 | 1.49 | 1.12 |
| 7.00 | 0.25 | 0.07 |
| 7.10 | −1.71 | −1.56 |
| 7.20 | −2.60 | −2.28 |
| 7.30 | −2.53 | −2.16 |
| 7.40 | −1.77 | −1.30 |
| 7.50 | 0.21 | 0.66 |
| 7.60 | 3.62 | 3.77 |
| 7.70 | 5.49 | 5.32 |
| 7.80 | 3.10 | 2.91 |
| 7.90 | −0.55 | −0.52 |
| 8.00 | −2.23 | −2.01 |

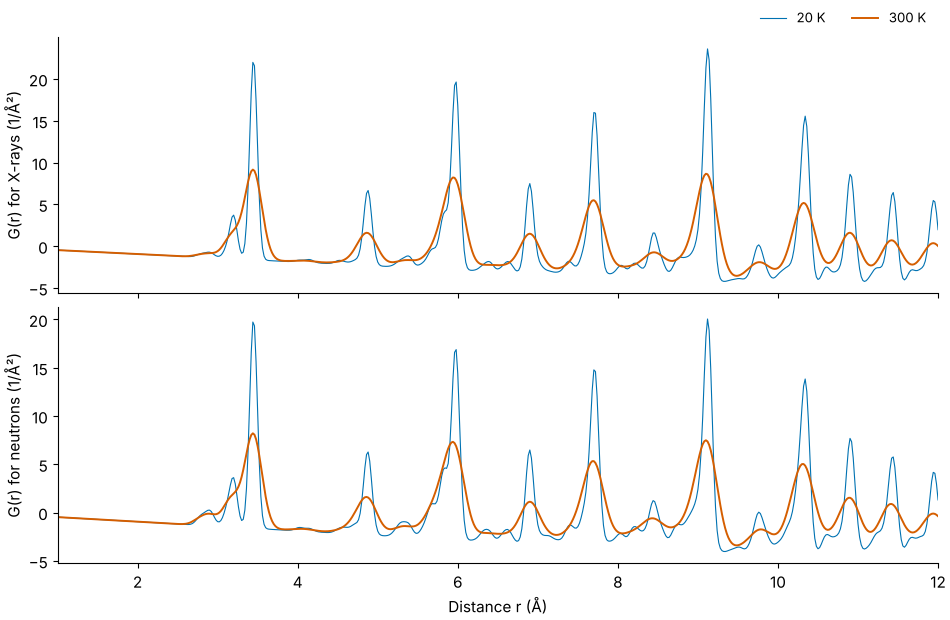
The reduced pair distribution function of F1 at 20 and 300 K, weighted for X-rays and for neutrons. The peaks' widths come from harmonic vibration alone, with no instrument's blur.

### Kinetic energies and isotopes

An atom's kinetic energy K is half of its share of every mode's energy, and its mean force constant is its mass times its mean square angular frequency. K exceeds the classical 3kT/2 by an amount that, when hot, goes as the force constant over the mass, so among one element's sites the stiffest draws the heavy isotopes most. Modes too soft to count elsewhere are given their classical energy here. For a nominal isotope one unit heavier than the element's mean mass m, whether or not it has one, ln β = (K/kT − 3/2)/(m + 1), to first order in the mass. For the first site below at 300 K that is (39.952/25.852 − 1.5)/(92.91 + 1) = 0.48×10⁻³. Between two phases at equilibrium the difference of their 1000 ln β is the vibrational part of the fractionation, per thousand. In the heaviest elements the nucleus's size matters more.

| Element | Atoms | Nearest neighbour (Å) | K at 20 K (meV) | K at 300 K | K at 600 K | Force constant (N/m) | 1000 ln β at 300 K | At 600 K |
| --- | --- | --- | --- | --- | --- | --- | --- | --- |
| Nb | 2 | 2.831 | 11.059 | 39.952 | 78.147 | 87 | 0.48 | 0.12 |
| Nb | 2 | 2.831 | 13.929 | 40.536 | 78.442 | 131 | 0.72 | 0.18 |
| Nb | 2 | 2.913 | 13.355 | 40.404 | 78.375 | 121 | 0.67 | 0.17 |
| Nb | 2 | 2.763 | 13.494 | 40.434 | 78.390 | 123 | 0.68 | 0.17 |
| Lu | 2 | 3.205 | 8.013 | 39.358 | 77.847 | 81 | 0.13 | 0.03 |
| Lu | 2 | 3.448 | 7.689 | 39.305 | 77.820 | 73 | 0.12 | 0.03 |
| Lu | 2 | 3.123 | 9.049 | 39.537 | 77.937 | 106 | 0.17 | 0.04 |
| Lu | 2 | 3.445 | 7.925 | 39.336 | 77.836 | 78 | 0.12 | 0.03 |
| Lu | 2 | 3.448 | 7.679 | 39.304 | 77.820 | 73 | 0.12 | 0.03 |
| Lu | 2 | 3.448 | 7.687 | 39.305 | 77.820 | 73 | 0.12 | 0.03 |
| Lu | 2 | 3.448 | 7.684 | 39.305 | 77.820 | 73 | 0.12 | 0.03 |
| Lu | 2 | 3.448 | 7.684 | 39.305 | 77.820 | 73 | 0.12 | 0.03 |
| Lu | 2 | 3.448 | 7.687 | 39.305 | 77.820 | 73 | 0.12 | 0.03 |
| Lu | 2 | 3.448 | 7.689 | 39.305 | 77.820 | 73 | 0.12 | 0.03 |
| Lu | 2 | 3.448 | 7.671 | 39.303 | 77.819 | 73 | 0.12 | 0.03 |
| Lu | 2 | 3.448 | 7.687 | 39.305 | 77.820 | 73 | 0.12 | 0.03 |
| Lu | 2 | 3.448 | 7.687 | 39.305 | 77.820 | 73 | 0.12 | 0.03 |
| Lu | 2 | 3.448 | 7.672 | 39.303 | 77.819 | 73 | 0.12 | 0.03 |
| Lu | 2 | 3.125 | 9.108 | 39.542 | 77.939 | 107 | 0.17 | 0.04 |
| Lu | 2 | 3.444 | 7.923 | 39.336 | 77.836 | 78 | 0.12 | 0.03 |
| Lu | 2 | 3.448 | 7.680 | 39.304 | 77.820 | 73 | 0.12 | 0.03 |
| Lu | 2 | 3.203 | 8.033 | 39.362 | 77.849 | 81 | 0.13 | 0.03 |
| Tl | 2 | 3.200 | 6.868 | 39.210 | 77.772 | 70 | 0.08 | 0.02 |
| Tl | 2 | 3.198 | 6.913 | 39.216 | 77.775 | 71 | 0.08 | 0.02 |

## Limits

The motion is harmonic, so the peaks are symmetric. These values have no error bar of their own.
